# The statistical mechanics of K2Na5Li19Cu4Ag2Cl32

The nominal charges in K2Na5Li19Cu4Ag2Cl32 are K +1, Na +1, Li +1, Cu +1, Ag +1 and Cl -1. This works out the orderings within each of its polymorphs, which polymorph is lowest at each temperature, and whether it would split into other compounds. These energies come from a learned interatomic potential, not from DFT, and are for static structures at zero pressure. Heights are in meV per atom above the lowest state that the search found. A structure is given by its space group, its conventional cell in Å and degrees, and one atom of each site, with its Wyckoff position and fractional coordinates. Wave vectors and meshes refer to the primitive cell that was calculated, which isn't always the one printed. An atom's neighbours are those within 1.2 times the distance of its nearest, with each distance scaled by the two atoms' covalent radii, and any within the sum of those radii.

## Exchanges

The energy in eV to exchange two atoms and relax, from the cheapest to the dearest exchange tried:
In S1, in a cell of 64 atoms: Li with Na, 0.08 to 0.34; Li with K, 0.41 to 0.85; Li with Cu, 0.03 to 0.07; Li with Ag, 0.03 to 0.22; Na with K, 0.06 to 0.20; Na with Cu, 0.34 to 0.52; Na with Ag, 0.00 to 0.13; K with Cu, 0.55 to 0.85; K with Ag, 0.10 to 0.35; Cu with Ag, 0.13 to 0.30.
In S199, in a cell of 64 atoms: Li with Na, 0.09 to 0.23; Li with K, 0.54 to 0.84; Li with Cu, 0.16 to 0.34; Li with Ag, 0.14 to 0.26; Na with K, 0.18 to 0.50; Na with Cu, 0.11 to 0.54; Na with Ag, 0.04 to 0.14; K with Cu, 0.19 to 1.00; K with Ag, 0.43 to 0.60; Cu with Ag, 0.00 to 0.28.
In S229, in a cell of 64 atoms: Li with Na, 0.01 to 0.20; Li with K, 0.51 to 0.89; Li with Cu, 0.24 to 0.32; Li with Ag, 0.08 to 0.25; Na with K, 0.15 to 0.50; Na with Cu, 0.11 to 0.43; Na with Ag, 0.01 to 0.05; K with Cu, 0.28 to 0.74; K with Ag, 0.34 to 0.49; Cu with Ag, 0.09 to 0.28.
In S233, in a cell of 64 atoms: Li with Na, 0.03 to 0.31; Li with K, 0.26 to 0.69; Li with Cu, 0.01 to 0.05; Li with Ag, 0.06 to 0.24; Na with K, 0.01 to 0.15; Na with Cu, 0.22 to 0.40; Na with Ag, -0.01 to 0.13; K with Cu, 0.35 to 0.75; K with Ag, 0.03 to 0.20; Cu with Ag, 0.11 to 0.29.
In S299, in a cell of 64 atoms: Li with Na, 0.20 to 0.35; Li with K, 0.28 to 0.65; Li with Cu, 0.00 to 0.03; Li with Ag, 0.01 to 0.21; Na with K, 0.01 to 0.09; Na with Cu, 0.20 to 0.43; Na with Ag, 0.00 to 0.10; K with Cu, 0.42 to 0.62; K with Ag, 0.06 to 0.31; Cu with Ag, 0.03 to 0.20.
In S308, in a cell of 64 atoms: Li with Na, 0.07 to 0.34; Li with K, 0.15 to 0.61; Li with Cu, 0.00 to 0.03; Li with Ag, 0.00 to 0.14; Na with K, -0.02 to 0.10; Na with Cu, 0.19 to 0.43; Na with Ag, 0.00 to 0.10; K with Cu, 0.28 to 0.62; K with Ag, 0.02 to 0.30; Cu with Ag, 0.01 to 0.22.
In S316, in a cell of 64 atoms: Li with Na, 0.07 to 0.36; Li with K, 0.33 to 0.67; Li with Cu, 0.01 to 0.03; Li with Ag, 0.09 to 0.18; Na with K, 0.06 to 0.28; Na with Cu, 0.11 to 0.43; Na with Ag, -0.01 to 0.09; K with Cu, 0.35 to 0.65; K with Ag, 0.08 to 0.10; Cu with Ag, 0.10 to 0.19.
In S317, in a cell of 64 atoms: Li with Na, 0.14 to 0.30; Li with K, 0.26 to 0.65; Li with Cu, 0.00 to 0.03; Li with Ag, 0.05 to 0.21; Na with K, 0.01 to 0.09; Na with Cu, 0.19 to 0.44; Na with Ag, 0.00 to 0.08; K with Cu, 0.15 to 0.60; K with Ag, 0.07 to 0.32; Cu with Ag, 0.03 to 0.19.
In S318, in a cell of 64 atoms: Li with Na, 0.16 to 0.31; Li with K, 0.23 to 0.62; Li with Cu, 0.00 to 0.02; Li with Ag, -0.01 to 0.17; Na with K, 0.01 to 0.09; Na with Cu, 0.18 to 0.44; Na with Ag, 0.00 to 0.08; K with Cu, 0.33 to 0.59; K with Ag, 0.05 to 0.30; Cu with Ag, 0.02 to 0.22.
In S320, in a cell of 64 atoms: Li with Na, 0.14 to 0.37; Li with K, 0.36 to 0.67; Li with Cu, 0.00 to 0.04; Li with Ag, 0.10 to 0.21; Na with K, 0.03 to 0.24; Na with Cu, 0.18 to 0.45; Na with Ag, -0.01 to 0.09; K with Cu, 0.16 to 0.68; K with Ag, 0.04 to 0.08; Cu with Ag, 0.13 to 0.21.
In S321, in a cell of 64 atoms: Li with Na, 0.14 to 0.39; Li with K, 0.25 to 0.58; Li with Cu, -0.02 to 0.03; Li with Ag, 0.00 to 0.22; Na with K, 0.02 to 0.10; Na with Cu, 0.19 to 0.35; Na with Ag, 0.00 to 0.07; K with Cu, 0.28 to 0.62; K with Ag, 0.01 to 0.30; Cu with Ag, 0.03 to 0.20.
In S322, in a cell of 64 atoms: Li with Na, 0.10 to 0.30; Li with K, 0.30 to 0.50; Li with Cu, 0.00 to 0.02; Li with Ag, 0.00 to 0.18; Na with K, 0.01 to 0.10; Na with Cu, 0.16 to 0.34; Na with Ag, 0.00 to 0.11; K with Cu, 0.29 to 0.58; K with Ag, 0.05 to 0.30; Cu with Ag, 0.01 to 0.20.

## Framework F1

Framework F1 was taken from state S1. In its cell of 64 atoms, Li, Na, K, Cu and Ag share sites, which gives 187769325744000 arrangements. With the shared sites taken as alike it has space group P63mc, and 16 symmetry operations map the cell on itself. 4877 distinct ones were relaxed. A lattice cluster expansion proposed most of them, by importance sampling, but every energy is the potential's own. In 36 the atoms left the framework as they relaxed.

At 300 K, kT = 0.02585 eV. For F1, the 10 largest terms g exp(−ΔE/kT), with ΔE in eV for the cell of 64 atoms above its lowest ordering, and g the number of arrangements that an ordering stands for:
1.055e+08 × exp(−0.1342/0.02585) = 5.871e+05
1.362e+07 × exp(−0.1077/0.02585) = 2.112e+05
2.181e+10 × exp(−0.3130/0.02585) = 1.203e+05
2.744e+07 × exp(−0.1434/0.02585) = 1.072e+05
4.24e+08 × exp(−0.2489/0.02585) = 2.793e+04
1.938e+08 × exp(−0.2435/0.02585) = 1.572e+04
1.709e+09 × exp(−0.3135/0.02585) = 9236
2.155e+07 × exp(−0.2047/0.02585) = 7835
4.614e+06 × exp(−0.1803/0.02585) = 4318
1.391e+07 × exp(−0.2092/0.02585) = 4264
The other 4867 orderings add 8.559e+04.
Z = 1.181e+06, so F = −kT ln Z = -0.3614 eV for the cell, or -5.65 meV/atom. The mean ΔE is 0.1658 eV, so S = ln Z + ⟨ΔE⟩/kT = 13.981 + 6.413 = 20.395 k for the cell, against ln 187769325744000 = 32.866 k for a random arrangement.

At 900 K, kT = 0.07756 eV. For F1, the 10 largest terms g exp(−ΔE/kT), with ΔE in eV for the cell of 64 atoms above its lowest ordering, and g the number of arrangements that an ordering stands for:
2.181e+10 × exp(−0.3130/0.07756) = 3.853e+08
6.047e+10 × exp(−0.4765/0.07756) = 1.298e+08
1.832e+10 × exp(−0.4314/0.07756) = 7.031e+07
2.238e+11 × exp(−0.6259/0.07756) = 7.001e+07
3.135e+10 × exp(−0.4825/0.07756) = 6.229e+07
4.298e+10 × exp(−0.5156/0.07756) = 5.573e+07
2.511e+10 × exp(−0.4761/0.07756) = 5.418e+07
2.554e+10 × exp(−0.4815/0.07756) = 5.137e+07
6.726e+09 × exp(−0.3805/0.07756) = 4.979e+07
2.43e+10 × exp(−0.4871/0.07756) = 4.549e+07
The other 4867 orderings add 4.939e+09.
Z = 5.914e+09, so F = −kT ln Z = -1.7451 eV for the cell, or -27.27 meV/atom. The mean ΔE is 0.6044 eV, so S = ln Z + ⟨ΔE⟩/kT = 22.501 + 7.793 = 30.294 k for the cell, against ln 187769325744000 = 32.866 k for a random arrangement.

The lowest ordering of F1:
P1; a 9.450, b 12.270, c 13.632, α 69.2, β 71.7, γ 84.8
K 0.391 0.874 0.057
K 0.673 0.200 0.575
Na 0.233 0.500 0.827
Na 0.834 0.504 0.814
Na 0.842 0.837 0.628
Na 0.333 0.531 0.311
Na 0.979 0.182 0.852
Li 0.949 0.428 0.546
Li 0.969 0.738 0.344
Li 0.591 0.603 0.579
Li 0.811 0.039 0.314
Li 0.835 0.354 0.099
Li 0.192 0.694 0.546
Li 0.205 0.996 0.349
Li 0.446 0.431 0.048
Li 0.073 0.301 0.289
Li 0.097 0.612 0.093
Li 0.448 0.918 0.547
Li 0.461 0.231 0.332
Li 0.073 0.819 0.801
Li 0.117 0.133 0.573
Li 0.722 0.673 0.033
Li 0.920 0.904 0.069
Li 0.566 0.819 0.300
Li 0.580 0.122 0.102
Li 0.479 0.726 0.826
Cu 0.563 0.291 0.808
Cu 0.732 0.986 0.842
Cu 0.311 0.033 0.797
Cu 0.337 0.376 0.577
Ag 0.186 0.180 0.049
Ag 0.730 0.519 0.312
Cl 0.816 0.877 0.257
Cl 0.154 0.685 0.211
Cl 0.444 0.751 0.494
Cl 0.808 0.572 0.454
Cl 0.060 0.668 0.732
Cl 0.450 0.427 0.684
Cl 0.683 0.494 0.020
Cl 0.020 0.336 0.942
Cl 0.051 0.128 0.257
Cl 0.419 0.969 0.222
Cl 0.686 0.992 0.502
Cl 0.056 0.826 0.445
Cl 0.329 0.873 0.743
Cl 0.655 0.652 0.707
Cl 0.959 0.753 0.993
Cl 0.310 0.581 0.960
Cl 0.319 0.361 0.232
Cl 0.680 0.189 0.210
Cl 0.992 0.280 0.473
Cl 0.307 0.065 0.455
Cl 0.522 0.098 0.816
Cl 0.948 0.982 0.705
Cl 0.143 0.019 0.977
Cl 0.633 0.797 0.893
Cl 0.576 0.681 0.209
Cl 0.943 0.443 0.186
Cl 0.172 0.518 0.519
Cl 0.516 0.358 0.416
Cl 0.817 0.335 0.733
Cl 0.219 0.194 0.679
Cl 0.450 0.269 0.993
Cl 0.753 0.032 0.989
K has 4 or 6 Cl at 2.97–3.40 Å; Na has 4 or 5 Cl at 2.65–3.08 Å; Li has 4 Cl at 2.29–2.43 Å; Cu has 4 Cl at 2.30–2.42 Å; Ag has 4 Cl at 2.55–2.68 Å.
Volume 21.91 Å³/atom. Energy 0.0 meV/atom.

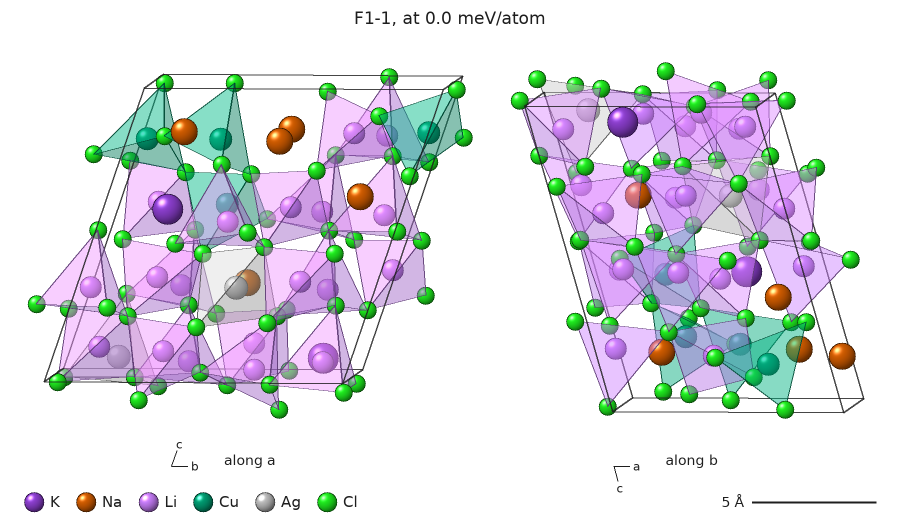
F1-1, at 0.0 meV/atom, seen along a (left) and along b (right), with its conventional cell outlined. Polyhedra are drawn round Li, Cu and Ag, and the bonds of K and Na are left out.

The special quasirandom structure of F1, relaxed:
P1; a 9.368, b 12.446, c 13.439, α 71.0, β 72.9, γ 86.5
K 0.437 0.396 0.064
K 0.165 0.446 0.808
Na 0.621 0.625 0.567
Na 0.843 0.073 0.261
Na 0.468 0.928 0.562
Na 0.438 0.718 0.856
Na 0.704 0.964 0.843
Li 0.970 0.430 0.549
Li 0.830 0.364 0.095
Li 0.196 0.691 0.532
Li 0.058 0.307 0.317
Li 0.069 0.608 0.096
Li 0.454 0.246 0.349
Li 0.063 0.812 0.801
Li 0.093 0.126 0.600
Li 0.696 0.668 0.061
Li 0.572 0.795 0.289
Li 0.581 0.104 0.086
Li 0.872 0.877 0.577
Li 0.315 0.558 0.315
Li 0.328 0.853 0.100
Li 0.708 0.176 0.542
Li 0.300 0.057 0.810
Li 0.364 0.356 0.582
Li 0.190 0.153 0.056
Li 0.722 0.482 0.342
Cu 0.971 0.736 0.324
Cu 0.941 0.920 0.046
Cu 0.827 0.593 0.790
Cu 0.933 0.230 0.850
Ag 0.237 0.989 0.350
Ag 0.630 0.282 0.779
Cl 0.819 0.869 0.238
Cl 0.179 0.686 0.203
Cl 0.441 0.768 0.475
Cl 0.845 0.560 0.435
Cl 0.067 0.676 0.714
Cl 0.473 0.434 0.678
Cl 0.736 0.521 0.979
Cl 0.998 0.261 0.000
Cl 0.110 0.159 0.237
Cl 0.439 0.936 0.195
Cl 0.741 0.020 0.479
Cl 0.047 0.817 0.438
Cl 0.296 0.892 0.765
Cl 0.686 0.726 0.694
Cl 0.936 0.757 0.995
Cl 0.238 0.555 0.959
Cl 0.290 0.384 0.293
Cl 0.631 0.215 0.192
Cl 0.943 0.261 0.511
Cl 0.304 0.088 0.470
Cl 0.558 0.115 0.726
Cl 0.948 0.957 0.690
Cl 0.185 0.990 0.006
Cl 0.533 0.793 0.986
Cl 0.573 0.620 0.254
Cl 0.917 0.437 0.209
Cl 0.211 0.510 0.510
Cl 0.568 0.317 0.449
Cl 0.861 0.405 0.744
Cl 0.169 0.210 0.717
Cl 0.440 0.211 0.975
Cl 0.796 0.064 0.959
K has 5 Cl at 2.92–3.32 Å; Na has 4 Cl at 2.57–2.75 Å; Li has 4 Cl at 2.30–2.50 Å; Cu has 4 Cl at 2.30–2.59 Å; Ag has 4 Cl at 2.56–2.62 Å.
Volume 22.11 Å³/atom. Energy +14.4 meV/atom.

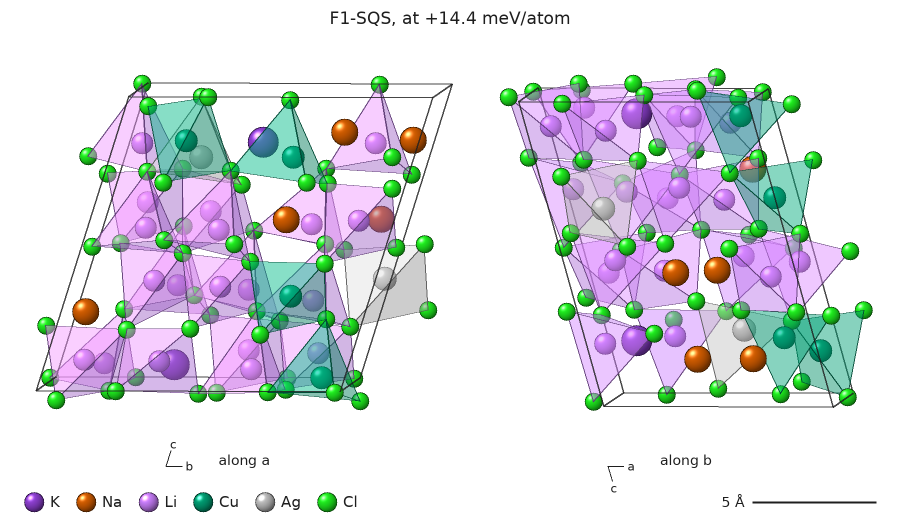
F1-SQS, at +14.4 meV/atom, seen along a (left) and along b (right), with its conventional cell outlined. Polyhedra are drawn round Li, Cu and Ag, and the bonds of K and Na are left out.

## Framework F2

Framework F2 was taken from state S229. In its cell of 64 atoms, Li, Na, K, Cu and Ag share sites, which gives 187769325744000 arrangements. With the shared sites taken as alike it has space group Fm-3m, and 64 symmetry operations map the cell on itself. 2039 distinct ones were relaxed. A lattice cluster expansion proposed most of them, by importance sampling, but every energy is the potential's own. In 67 the atoms left the framework as they relaxed.

At 300 K, kT = 0.02585 eV. For F2, the 10 largest terms g exp(−ΔE/kT), with ΔE in eV for the cell of 64 atoms above its lowest ordering, and g the number of arrangements that an ordering stands for:
1.585e+05 × exp(−0.0449/0.02585) = 2.788e+04
2.476e+06 × exp(−0.1311/0.02585) = 1.555e+04
7.33e+06 × exp(−0.1592/0.02585) = 1.553e+04
2.607e+07 × exp(−0.1932/0.02585) = 1.484e+04
2.081e+07 × exp(−0.1897/0.02585) = 1.353e+04
6.939e+05 × exp(−0.1072/0.02585) = 1.098e+04
1.603e+05 × exp(−0.0728/0.02585) = 9579
7.403e+04 × exp(−0.0618/0.02585) = 6774
7.223e+07 × exp(−0.2452/0.02585) = 5479
5.098e+06 × exp(−0.1789/0.02585) = 5027
The other 2029 orderings add 4.985e+04.
Z = 1.75e+05, so F = −kT ln Z = -0.3121 eV for the cell, or -4.88 meV/atom. The mean ΔE is 0.1445 eV, so S = ln Z + ⟨ΔE⟩/kT = 12.073 + 5.588 = 17.661 k for the cell, against ln 187769325744000 = 32.866 k for a random arrangement.

At 900 K, kT = 0.07756 eV. For F2, the 10 largest terms g exp(−ΔE/kT), with ΔE in eV for the cell of 64 atoms above its lowest ordering, and g the number of arrangements that an ordering stands for:
5.526e+10 × exp(−0.4787/0.07756) = 1.153e+08
1.481e+11 × exp(−0.6216/0.07756) = 4.896e+07
1.753e+11 × exp(−0.6375/0.07756) = 4.721e+07
5.399e+10 × exp(−0.5564/0.07756) = 4.136e+07
5.813e+10 × exp(−0.5663/0.07756) = 3.921e+07
4.067e+09 × exp(−0.3643/0.07756) = 3.71e+07
1.851e+11 × exp(−0.6668/0.07756) = 3.415e+07
1.155e+10 × exp(−0.4536/0.07756) = 3.333e+07
1.694e+11 × exp(−0.6620/0.07756) = 3.328e+07
6.626e+11 × exp(−0.7715/0.07756) = 3.172e+07
The other 2029 orderings add 2.491e+09.
Z = 2.953e+09, so F = −kT ln Z = -1.6912 eV for the cell, or -26.42 meV/atom. The mean ΔE is 0.7073 eV, so S = ln Z + ⟨ΔE⟩/kT = 21.806 + 9.120 = 30.926 k for the cell, against ln 187769325744000 = 32.866 k for a random arrangement.

The lowest ordering of F2:
P1; a 9.741, b 10.344, c 13.359, α 68.1, β 78.6, γ 74.9
K 0.154 0.196 0.906
K 0.813 0.808 0.838
Na 0.933 0.924 0.054
Na 0.556 0.058 0.978
Na 0.452 0.445 0.775
Na 0.561 0.554 0.978
Na 0.069 0.569 0.710
Li 0.202 0.689 0.396
Li 0.432 0.940 0.279
Li 0.058 0.056 0.231
Li 0.676 0.181 0.168
Li 0.808 0.312 0.344
Li 0.315 0.302 0.116
Li 0.434 0.436 0.285
Li 0.914 0.413 0.068
Li 0.058 0.554 0.232
Li 0.677 0.681 0.172
Li 0.316 0.799 0.112
Li 0.560 0.572 0.455
Li 0.808 0.815 0.344
Li 0.568 0.072 0.459
Li 0.941 0.438 0.516
Li 0.311 0.834 0.561
Li 0.313 0.326 0.565
Li 0.941 0.959 0.515
Li 0.190 0.194 0.396
Cu 0.805 0.333 0.811
Cu 0.171 0.661 0.958
Cu 0.691 0.724 0.619
Cu 0.656 0.208 0.635
Ag 0.401 0.947 0.765
Ag 0.038 0.079 0.699
Cl 0.514 0.695 0.757
Cl 0.193 0.886 0.927
Cl 0.085 0.836 0.681
Cl 0.306 0.549 0.122
Cl 0.702 0.983 0.625
Cl 0.445 0.181 0.775
Cl 0.328 0.075 0.564
Cl 0.552 0.796 0.002
Cl 0.954 0.205 0.496
Cl 0.706 0.409 0.643
Cl 0.555 0.328 0.454
Cl 0.828 0.090 0.861
Cl 0.187 0.446 0.401
Cl 0.916 0.693 0.532
Cl 0.808 0.563 0.349
Cl 0.083 0.325 0.678
Cl 0.436 0.686 0.286
Cl 0.187 0.937 0.399
Cl 0.061 0.798 0.238
Cl 0.326 0.572 0.576
Cl 0.676 0.926 0.178
Cl 0.435 0.185 0.285
Cl 0.300 0.049 0.115
Cl 0.556 0.819 0.458
Cl 0.918 0.172 0.081
Cl 0.682 0.428 0.177
Cl 0.540 0.302 0.996
Cl 0.807 0.059 0.350
Cl 0.199 0.476 0.902
Cl 0.925 0.659 0.062
Cl 0.843 0.493 0.873
Cl 0.068 0.311 0.221
K has 6 Cl at 2.92–3.08 Å; Na has 6 Cl at 2.59–2.95 Å; Li has 5 or 6 Cl at 2.39–2.86 Å; Cu has 3 or 4 Cl at 2.24–2.53 Å; Ag has 4 or 5 Cl at 2.54–3.04 Å.
Volume 18.72 Å³/atom. Energy +2.9 meV/atom.

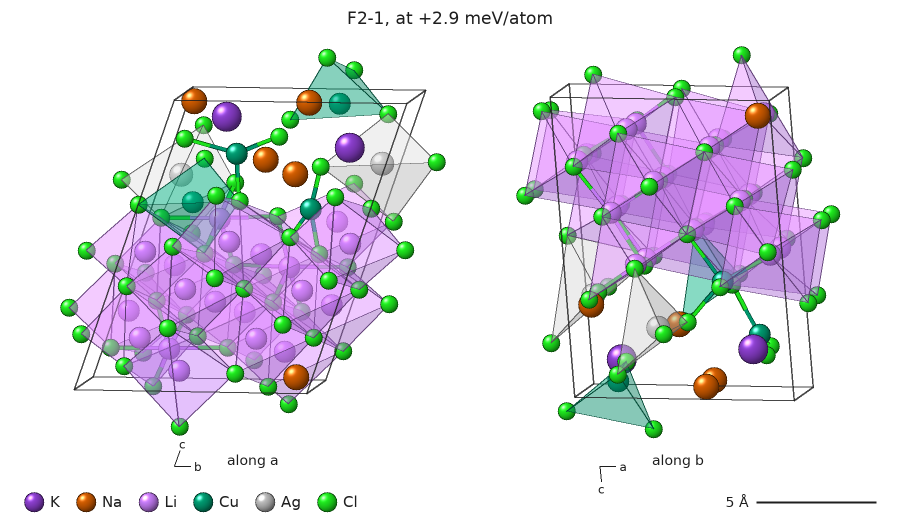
F2-1, at +2.9 meV/atom, seen along a (left) and along b (right), with its conventional cell outlined. Polyhedra are drawn round Li, Cu and Ag where four to nine neighbours enclose it, and the bonds of K and Na are left out.

The special quasirandom structure of F2, relaxed:
P1; a 9.985, b 10.438, c 13.069, α 113.5, β 91.0, γ 104.8
K 0.810 0.338 0.645
K 0.674 0.151 0.835
Na 0.435 0.285 0.720
Na 0.307 0.594 0.408
Na 0.804 0.342 0.156
Na 0.193 0.408 0.096
Na 0.432 0.284 0.228
Li 0.171 0.914 0.613
Li 0.420 0.773 0.719
Li 0.076 0.729 0.788
Li 0.701 0.659 0.830
Li 0.304 0.603 0.924
Li 0.948 0.543 0.970
Li 0.080 0.224 0.792
Li 0.518 0.944 0.509
Li 0.289 0.086 0.415
Li 0.956 0.536 0.471
Li 0.189 0.404 0.590
Li 0.938 0.026 0.972
Li 0.559 0.954 0.033
Li 0.435 0.784 0.213
Li 0.557 0.489 0.032
Li 0.064 0.719 0.278
Li 0.174 0.904 0.100
Li 0.805 0.845 0.149
Li 0.042 0.207 0.274
Cu 0.305 0.081 0.937
Cu 0.784 0.839 0.667
Cu 0.538 0.473 0.516
Cu 0.631 0.145 0.344
Ag 0.930 0.025 0.459
Ag 0.709 0.674 0.350
Cl 0.451 0.544 0.218
Cl 0.171 0.146 0.103
Cl 0.056 0.466 0.280
Cl 0.323 0.369 0.911
Cl 0.685 0.395 0.373
Cl 0.428 0.015 0.202
Cl 0.305 0.331 0.410
Cl 0.532 0.215 0.032
Cl 0.967 0.294 0.457
Cl 0.679 0.926 0.335
Cl 0.531 0.183 0.519
Cl 0.812 0.080 0.143
Cl 0.185 0.157 0.596
Cl 0.967 0.768 0.459
Cl 0.845 0.060 0.657
Cl 0.061 0.963 0.273
Cl 0.417 0.993 0.684
Cl 0.187 0.653 0.603
Cl 0.104 0.994 0.806
Cl 0.307 0.838 0.383
Cl 0.687 0.891 0.855
Cl 0.462 0.538 0.696
Cl 0.323 0.832 0.901
Cl 0.568 0.728 0.527
Cl 0.950 0.784 0.967
Cl 0.691 0.446 0.861
Cl 0.558 0.725 0.039
Cl 0.845 0.641 0.668
Cl 0.183 0.666 0.093
Cl 0.950 0.288 0.965
Cl 0.816 0.604 0.152
Cl 0.085 0.478 0.789
K has 6 Cl at 2.87–3.06 Å; Na has 6 Cl at 2.64–2.99 Å; Li has 5 or 6 Cl at 2.35–2.95 Å (uncounted ones from 3.02); Cu has 4 Cl at 2.30–2.55 Å; Ag has 6 Cl at 2.65–2.99 Å.
Volume 18.71 Å³/atom. Energy +16.9 meV/atom.

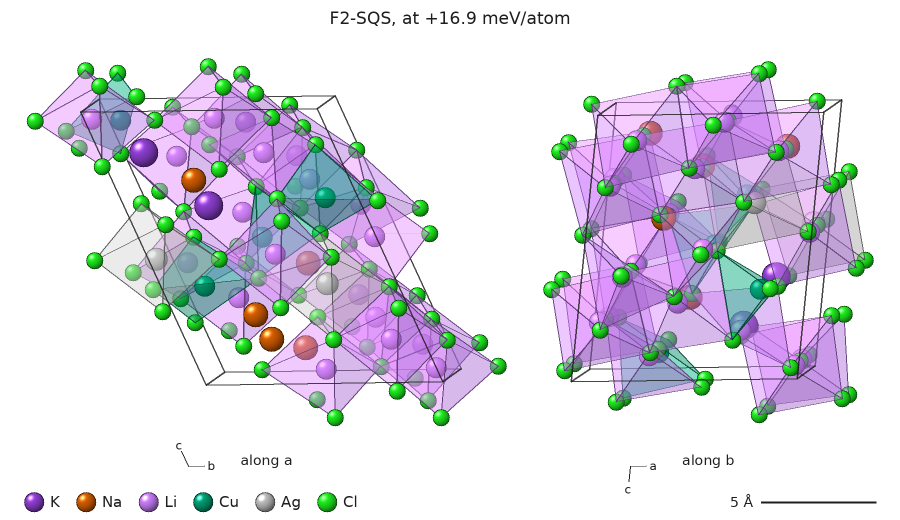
F2-SQS, at +16.9 meV/atom, seen along a (left) and along b (right), with its conventional cell outlined. Polyhedra are drawn round Li, Cu and Ag, and the bonds of K and Na are left out.

## Competing phases

597 phases of these elements were relaxed in the same potential. They are known or predicted structures, some with an element swapped. The lowest mixture of them with the composition K2Na5Li19Cu4Ag2Cl32, by shares of the atoms, with formation energies in eV per atom:
0.0625 of AgCl (Fm-3m), -0.5526
0.5938 of LiCl (Fm-3m), -2.0529
0.1562 of NaCl (Fm-3m), -2.0527
0.0938 of K2CuCl3 (Pnma), -1.6628
0.0938 of CuCl (F-43m), -0.5948
The mixture's formation energy is -1.7858 and that of the lowest state of K2Na5Li19Cu4Ag2Cl32 is -1.7540 eV per atom, so the crystal lies 31.9 meV/atom above the mixture at 0 K, without zero-point energy. At 0 K in this potential, K2Na5Li19Cu4Ag2Cl32 is unstable against decomposition into AgCl, LiCl, NaCl, K2CuCl3 and CuCl. A competing phase that the list lacks would raise that height.

Other phases, with the space group that each started in, its formation energy in eV per atom and its height in meV per atom above that mixture's plane, which isn't unique, as the mixture has fewer phases than elements:
Ag (Fm-3m) 0.000, 0
CuCl (P63mc) -0.595, 0
Ag (P63/mmc) 0.001, +2
Ag (P63/mmc) 0.004, +4
LiCl (P63mc) -2.048, +5
LiCuCl2 (I-42d) -1.317, +7
Li3CuCl4 (R3m) -1.680, +8
Li2CuCl3 (Imm2) -1.559, +8
Li4CuCl5 (R3m) -1.753, +8
NaAg5Cl6 (C2/m) -0.793, +9
Na4AgCl5 (Immm) -1.743, +9
Na5AgCl6 (C2/m) -1.793, +10
Na5LiCl6 (C2/m) -2.041, +11
Na3AgCl4 (I4/mmm) -1.666, +12
NaLi5Cl6 (C2/m) -2.040, +13
Na4LiCl5 (C2/m) -2.040, +13
KLiCu2Cl4 (I222) -1.346, +14
NaLi4Cl5 (C2/m) -2.039, +14
KCu2AgCl4 (I222) -0.971, +14
KNa4Cl5 (R-3m) -2.066, +15
Na2AgCl3 (Immm) -1.537, +15
LiAg5Cl6 (C2/m) -0.787, +16
Na3Ag5Cl8 (R-3m) -1.098, +17
Na3LiCl4 (Cmmm) -2.036, +17
Na3Li2Cl5 (Imm2) -2.035, +18
LiCl (P63/mmc) -2.034, +18
Na5Li3Cl8 (R-3m) -2.033, +19
KCl (Fm-3m) -2.177, +20
Li3AgCl4 (Pmn21) -1.658, +20
Na2LiCl3 (Immm) -2.033, +20
Na3Li5Cl8 (R-3m) -2.033, +20
Li5AgCl6 (C2/m) -1.782, +21
KNa4Cl5 (C2/m) -2.060, +21
KNa2Cl3 (P-3m1) -2.078, +22
KAg5Cl6 (C2/m) -0.804, +23
Li4AgCl5 (P3m1) -1.730, +23
KCu2Cl3 (Cmcm) -1.106, +23
K2Ag3Cl5 (C2/m) -1.187, +24
K2AgCl3 (Pnma) -1.624, +25
KNa4Cl5 (Immm) -2.056, +26
CuAg9 (P4/mmm) 0.018, +27
Li2AgCl3 (Fdd2) -1.525, +27
K4NaCl5 (R-3m) -2.140, +28
KNaCl2 (R-3m) -2.097, +28
KNa3Cl4 (Cmmm) -2.060, +29
NaLi2Cl3 (I4/mmm) -2.024, +29
K2NaCl3 (P-3m1) -2.119, +29
CuAg8 (I4/mmm) 0.020, +30
K5NaCl6 (C2/m) -2.143, +30
K4NaCl5 (C2/m) -2.138, +30
K3Na5Cl8 (R-3m) -2.076, +31
K4NaCl5 (Immm) -2.135, +33
K4NaCl5 (I4/m) -2.135, +33
CuAg7 (P4/mmm) 0.023, +33
KAgCl2 (P21/c) -1.341, +33
LiAgCl2 (I-42d) -1.269, +33
NaLi3Cl4 (Pmn21) -2.019, +34
K5Na3Cl8 (R-3m) -2.108, +35
K3NaCl4 (Cmmm) -2.126, +35
Li6CuCl8 (Fm-3m) -1.758, +37
CuAg6 (I4/mmm) 0.026, +38
LiAg2Cl3 (Cmc21) -1.014, +38
NaLi2Cl3 (Pbcn) -2.014, +39
CuAg4 (P4/nmm) 0.023, +40
KAgCl2 (Cmcm) -1.333, +42
Na6CuCl8 (Fm-3m) -1.753, +43
CuAg3Cl4 (Pmn21) -0.520, +43
KCu6Cl8 (R-3) -0.799, +44
CuAg5 (P4/mmm) 0.030, +44
NaCuCl2 (R-3m) -1.279, +44
K5AgCl6 (C2/m) -1.878, +45
Cu13Cl15 (Cm) -0.587, +45
Cu2Ag7 (I4/mmm) 0.026, +45
KCuCl2 (R-3m) -1.351, +45
K2NaCl3 (I4/mmm) -2.103, +46
K4AgCl5 (I4) -1.821, +47
LiAg3Cl4 (I-42m) -0.881, +47
K3Cu2Cl6 (C2/m) -1.465, +50
KCl (P63/mmc) -2.147, +50
CuAg3 (P4/nmm) 0.029, +50
Na2CuCl3 (Pnma) -1.516, +50
NaLiCl2 (Cmcm) -2.002, +51
Cu3Ag17 (P1) 0.039, +52
Cu3Ag7 (P4/mmm) 0.027, +52
KAg3Cl4 (I-42m) -0.909, +55
LiAg4Cl5 (P3m1) -0.797, +56
LiCu2Cl4 (C2/c) -1.028, +57
K2Cu2Cl5 (Ima2) -1.307, +57
NaAg4Cl5 (P3m1) -0.796, +57
K3AgCl4 (R3m) -1.728, +57
Cu2Ag5 (I4/mmm) 0.033, +57
AgCl (P63mc) -0.495, +58
CuAg2 (I4/mmm) 0.030, +58
CuAg4Cl5 (R3m) -0.503, +58
CuCl (I4/m) -0.536, +58
NaLi3Cl4 (Cmcm) -1.993, +60
Li2CuCl3 (Pnma) -1.505, +62
Cu2Ag3 (P4/nmm) 0.030, +64
KCuCl3 (P21/c) -1.273, +65
Cu3Ag5 (P4/mmm) 0.034, +65
K2CuCl4 (P4/mmm) -1.515, +68
NaCl (P63/mmc) -1.983, +69
KCl (Pm-3m) -2.127, +70
Cu4Ag5 (I4/mmm) 0.034, +71
K2CuCl4 (I4/mmm) -1.511, +72
CuAg (P4/nmm) 0.031, +73
Cu3Ag4 (I4/mmm) 0.038, +74
Na2AgCl3 (Pnma) -1.478, +75
K3Cu3Cl8 (C2/c) -1.279, +75
KAg2Cl3 (Cmc21) -1.025, +75
Cu16Cl19 (Cm) -0.562, +76
NaAg3Cl4 (I-42m) -0.851, +77
K3CuCl5 (I4/mcm) -1.642, +78
Cu3Cl4 (I-42m) -0.590, +78
K3Cu2Cl7 (Ccce) -1.400, +81
NaAg2Cl3 (Cc) -0.971, +82
CuAg6Cl8 (P-1) -0.513, +82
Cu5Ag4 (I4/mmm) 0.037, +84
Cu (Fm-3m) 0.000, +84
Na2Cu2Cl5 (Ima2) -1.215, +85
Cu3Ag2 (P4/nmm) 0.037, +87
Cu (P63/mmc) 0.003, +88
Cu5Cl7 (P-1) -0.591, +88
K2CuCl4 (I4/mmm) -1.491, +92
Cu (P63/mmc) 0.008, +92
KCuCl3 (Pbcn) -1.245, +92
Cu5Ag3 (P4/mmm) 0.041, +94
K2CuCl4 (Pnma) -1.489, +94
KAgCl2 (P4/nmm) -1.279, +95
Cu2Ag (I4/mmm) 0.040, +97
Cu7Ag3 (P4/mmm) 0.039, +98
Cu19Ag (P-1) 0.018, +99
KCu2Cl4 (Fdd2) -1.027, +99
CuAg4Cl6 (Cc) -0.509, +102
CuAg2Cl4 (I-42m) -0.539, +105
Cu3Ag (P4/nmm) 0.043, +106
Cu4Ag (P4/nmm) 0.039, +107
Cu7Ag2 (I4/mmm) 0.041, +107
Cu9Ag (Pmmm) 0.031, +107
Cu8Ag (I4/mmm) 0.034, +109
KCu4Cl7 (Pmn21) -0.838, +109
Ag7Cl8 (Fm-3m) -0.480, +110
Cu7Ag (Pmmm) 0.038, +112
NaCuCl3 (P21/c) -1.168, +112
K4Cu3Cl10 (I4/mmm) -1.326, +113
LiCu2Cl4 (P-42m) -0.970, +114
KAg5Cl7 (Cmcm) -0.733, +115
Na3Ag4Cl8 (C2/m) -1.074, +115
NaCuCl3 (P-1) -1.164, +116
Na6AgCl8 (Fm-3m) -1.669, +121
Cu2AgCl4 (P-42m) -0.531, +125
Cu2Ag2Cl5 (C2/m) -0.508, +125
KCuCl3 (Pm-3m) -1.211, +126
Li3Ag4Cl8 (C2/m) -1.061, +128
LiCuCl3 (P21/c) -1.152, +128
Cu3Ag2Cl8 (C2/m) -0.570, +130
KCu3Cl6 (C2/m) -0.887, +130
Na4Ag3Cl8 (C2/m) -1.257, +132
CuCl2 (C2/m) -0.626, +138
Cu4AgCl7 (Cmcm) -0.532, +141
Ag5Cl6 (C2/m) -0.461, +142
NaCu2Cl4 (P-42m) -0.938, +146
KCu6Cl12 (R-3) -0.748, +149
Cu2Cl3 (Imm2) -0.547, +150
K3Ag2Cl6 (I4/mmm) -1.348, +152
K4AgCl6 (P4/mnc) -1.647, +152
Cu2Cl3 (R-3c) -0.541, +156
Na3Cu2Cl7 (Ccce) -1.250, +159
Na2Ag3Cl6 (C2/m) -0.984, +164
KAg6Cl8 (R-3) -0.644, +165
KAg4Cl6 (P1) -0.737, +165
CuAgCl3 (C2/c) -0.513, +166
LiAg15 (P-6m2) -0.017, +170
Na3Ag2Cl6 (R-3m) -1.247, +174
K2Ag2Cl5 (P4/mmm) -1.167, +178
CuAg5Cl8 (I-4) -0.459, +179
Na4AgCl6 (Cc) -1.514, +180
LiAg4Cl6 (Cc) -0.693, +182
Ag4Cl5 (P-1) -0.429, +185
K2Ag3Cl6 (P-62m) -1.013, +188
K2AgCl4 (P4/mmm) -1.367, +204
Na2Ag2Cl5 (Ima2) -1.074, +207
Ag3Cl4 (P-1) -0.418, +213
K3Ag4Cl9 (R3) -1.024, +214
CuAg3Cl6 (P21/c) -0.455, +217
Cu5AgCl12 (P-1) -0.544, +217
NaAg2Cl4 (Imma) -0.836, +224
KAg5Cl8 (P1) -0.641, +225
LiCu19 (P-1) 0.000, +230
K3Ag2Cl7 (I4/mmm) -1.235, +232
LiAg2Cl4 (Imma) -0.824, +237
LiAg5Cl8 (I-4) -0.607, +238
Ag3Cl4 (I41/amd) -0.391, +241
NaAg5Cl8 (I-4) -0.604, +242
K4Ag3Cl10 (I4/mmm) -1.181, +243
KAgCl3 (Pnma) -1.078, +243
K2Cu2Cl7 (P-1) -1.065, +252
Ag5Cl7 (P-1) -0.390, +255
KAgCl3 (R3c) -1.059, +262
Li3Ag3Cl8 (R-3m) -1.010, +264
KAgCl3 (Pm-3m) -1.056, +265
KAgCl3 (P4mm) -1.056, +265
LiCu15 (P4/mmm) 0.000, +266
KCu5Cl12 (P-1) -0.675, +268
LiCu15 (P-6m2) 0.006, +272
Cu2AgCl6 (P-1) -0.476, +280
K2CuCl5 (I4mm) -1.244, +280
Na3Ag3Cl8 (R-3m) -0.993, +282
LiAg4Cl7 (Cm) -0.604, +290
NaAg4Cl7 (Cm) -0.604, +291
KAg7Cl12 (Im-3) -0.536, +292
LiAg8 (I4/mmm) -0.038, +295
NaAgCl3 (P21/c) -0.968, +296
Na4Cu3Cl12 (Im-3) -1.047, +296
CuAg4Cl8 (C2/m) -0.384, +303
Ag2Cl3 (C2/c) -0.360, +303
Na2Ag3Cl7 (Cmc21) -0.841, +303
KAg3Cl6 (Cmmm) -0.687, +305
NaAg12 (I4/mmm) 0.077, +308
K4Cu3Cl12 (Im-3) -1.096, +308
Cu2Ag5Cl12 (P-1) -0.395, +312
KCuCl4 (P21/c) -0.985, +314
CuAgCl4 (C2/c) -0.431, +320
LiAgCl3 (Cc) -0.943, +321
NaAg7Cl12 (Im-3) -0.487, +326
LiCu11 (C2/m) -0.001, +327
Ag2Cl3 (R-3c) -0.334, +329
KAg12 (I4/mmm) 0.076, +329
NaAg3Cl6 (Cmmm) -0.632, +331
LiAg7 (Fm-3m) -0.042, +333
K3Cu2Cl9 (P-3m1) -1.093, +335
NaAgCl3 (R-3c) -0.925, +339
LiCuCl4 (P21/c) -0.899, +352
Ag5Cl8 (C2/m) -0.326, +354
LiAg4Cl8 (C2/m) -0.556, +355
Li2Ag13 (P-1) -0.044, +356
K2Ag3Cl8 (P4/mmm) -0.828, +358
CuAg6Cl12 (P-1) -0.342, +360
CuAgCl4 (C2/c) -0.390, +361
K6Cl5 (C2/m) -1.934, +362
Ag3Cl5 (P-1) -0.328, +362
NaCuCl4 (P21/c) -0.888, +362
LiAgCl3 (R-3c) -0.900, +363
Na2Ag3Cl8 (C2/m) -0.777, +365
NaAg8 (I4/mmm) 0.035, +368
CuAg2Cl6 (P21/c) -0.367, +379
KAg6Cl12 (R-3) -0.492, +379
NaAgCl3 (P4mm) -0.883, +380
Na2Ag17 (R-3m) 0.076, +391
NaAg6Cl12 (R-3) -0.459, +396
CuAg3Cl8 (C2/m) -0.344, +400
Li2Ag5Cl12 (C2/m) -0.610, +404
LiCl2 (P-1) -1.330, +406
LiAg6 (R-3m) -0.022, +407
LiCu8 (P-1) -0.001, +407
NaAg7 (Fm-3m) 0.033, +408
KCl2 (C2/m) -1.421, +412
NaAg2Cl5 (Cmcm) -0.652, +414
K2Ag17 (R-3m) 0.072, +418
K4Ag3Cl12 (Im-3) -0.971, +419
KAgCl4 (P21/c) -0.859, +426
CuAg5Cl12 (P-1) -0.312, +429
LiAg5 (Cmmm) -0.059, +441
LiCu7 (P-1) -0.002, +446
NaAgCl4 (P21/c) -0.774, +463
LiAgCl4 (P21/c) -0.763, +473
LiAg3Cl8 (C2/m) -0.511, +476
AgCl2 (C2/m) -0.254, +483
Na4Cl3 (R-3m) -1.705, +484
NaAg3Cl8 (C2/m) -0.501, +486
AgCl2 (P-1) -0.239, +498
NaAg5Cl12 (P-1) -0.405, +498
LiCu6 (R-3) -0.002, +499
Li3Ag13 (Amm2) -0.061, +502
K4Cl3 (R-3m) -1.837, +516
LiAg4 (I4/m) -0.075, +525
CuAgCl6 (P-1) -0.283, +557
NaAg5 (P6/mmm) 0.064, +564
LiCu5 (C2/m) -0.004, +566
KNaAg10 (Pmmm) 0.063, +587
NaAgCl5 (C2/c) -0.628, +590
KCl3 (Pnma) -1.058, +593
Li2Ag7 (P-62m) -0.063, +603
LiCl3 (P21/m) -0.975, +604
KAg5 (P6/mmm) 0.063, +611
K3Cl8 (P-1) -1.069, +632
Li3Cu13 (Amm2) 0.004, +635
NaAgCl6 (P-1) -0.562, +642
Ag3Cl8 (P-1) -0.150, +653
LiAg3 (I4/mmm) -0.095, +655
LiAg3 (P63/mmc) -0.089, +661
LiAg3 (Pm-3m) -0.087, +663
LiCu4 (I4/m) 0.000, +667
NaCl3 (Pnma) -0.908, +671
KCl3 (R-3m) -0.968, +683
K2Li2Ag15 (R-3m) 0.023, +685
NaCl3 (R-3m) -0.887, +692
K2Na2Ag15 (R-3m) 0.041, +702
Na2Ag7 (R-3m) 0.041, +708
Li3Ag8 (C2/m) -0.100, +718
AgCl3 (P21/c) -0.080, +749
Li2Ag5 (C2/m) -0.102, +756
Li2Ag5 (C2/c) -0.085, +772
LiCl5 (Cm) -0.640, +781
Li2Cu7 (R-3m) 0.062, +794
KCl5 (Cm) -0.673, +796
Li3Ag7 (C2/m) -0.103, +797
K2Ag7 (R-3m) 0.069, +800
Li3Ag7 (C2/m) -0.098, +802
KNa2Ag9 (R-3m) 0.034, +808
NaAg3 (I4/mmm) 0.063, +813
LiCu3 (I4/mmm) 0.001, +814
LiCu3 (Pm-3m) 0.006, +820
NaCl5 (Cm) -0.598, +823
LiCu3 (P63/mmc) 0.011, +824
K2NaAg9 (R-3m) 0.074, +872
AgCl5 (P21/m) -0.045, +876
Li3Cu8 (P-1) 0.002, +882
LiAg2 (Fddd) -0.110, +890
LiAg2 (Pnma) -0.107, +893
Ag2Cl13 (P-1) -0.016, +942
Li2Cu5 (C2/m) 0.040, +957
Li3Cu7 (C2/m) 0.010, +969
KAg3 (R-3m) 0.149, +971
Li4Ag7 (Immm) -0.109, +982
NaAg2 (Fd-3m) -0.009, +991
NaLiAg4 (F-43m) -0.002, +998
NaAg2 (P63/mmc) 0.000, +1000
Li3Ag5 (Cmmm) -0.113, +1013
Li3Ag5 (I-4m2) -0.112, +1013
KNa3Ag8 (R3m) 0.020, +1044
Li3CuAg4 (I4/mmm) -0.088, +1048
LiCu2 (Fd-3m) -0.002, +1055
Li2Ag3 (C2/c) -0.120, +1081
Li2Ag3 (I4/mmm) -0.106, +1094
KNaAg4 (F-43m) 0.049, +1097
Cl2 (Cmce) 0.000, +1105
K3Ag7 (Cmmm) 0.129, +1115
Li5Ag7 (P-1) -0.123, +1127
Li5Ag7 (C2/m) -0.107, +1143
K3NaAg8 (R3m) 0.072, +1144
Li5CuAg6 (Immm) -0.104, +1153
Li4Cu7 (P1) 0.010, +1155
Li3Ag4 (C2/m) -0.125, +1161
Li3Ag4 (R-3) -0.121, +1165
KAg2 (P63/mmc) 0.081, +1178
Cl2 (P42/ncm) 0.080, +1185
KAg2 (Fd-3m) 0.096, +1192
Li3Cu5 (Immm) 0.023, +1201
Li4Ag5 (C2/m) -0.129, +1205
Li4Ag5 (C2/m) -0.125, +1208
Na3Li2Ag7 (R-3m) -0.017, +1233
Li5Ag6 (C2/m) -0.130, +1234
Li2Cu3 (P-1) 0.008, +1259
Na2Ag3 (Immm) 0.077, +1277
Li5Cu7 (C2/m) 0.031, +1331
Li3Cu4 (R3) 0.013, +1348
LiAg (I41/amd) -0.139, +1361
LiAg (Pm-3m) -0.136, +1364
LiAg (I41/amd) -0.117, +1383
Na6Ag7 (R-3m) 0.015, +1400
Li6CuAg5 (Immm) -0.097, +1410
NaLi4Ag5 (P4/mmm) -0.088, +1412
K2Ag3 (Immm) 0.098, +1413
Li5CuAg4 (P4/mmm) -0.092, +1417
Li4Cu5 (I4/mmm) 0.038, +1418
K2Ag3 (Cmce) 0.103, +1418
Li6Cu7 (R-3m) -0.007, +1424
Li5Cu6 (P-1) 0.015, +1425
Li4CuAg3 (P4/mmm) -0.081, +1430
NaLi2Ag3 (P4/mmm) -0.056, +1444
Na2LiAg3 (P63/mmc) -0.037, +1464
Li6Ag5 (I4/mmm) -0.125, +1512
NaAg (P63/mmc) 0.036, +1536
Li5Ag4 (C2/m) -0.126, +1541
Li6Ag5 (Immm) -0.094, +1543
Li5Ag4 (I4/mmm) -0.114, +1553
LiCu (P63/mmc) 0.013, +1555
LiCu (I41/amd) 0.013, +1556
NaAg (I41/amd) 0.066, +1566
Li4Ag3 (C2/m) -0.124, +1591
Li4Ag3 (Immm) -0.121, +1594

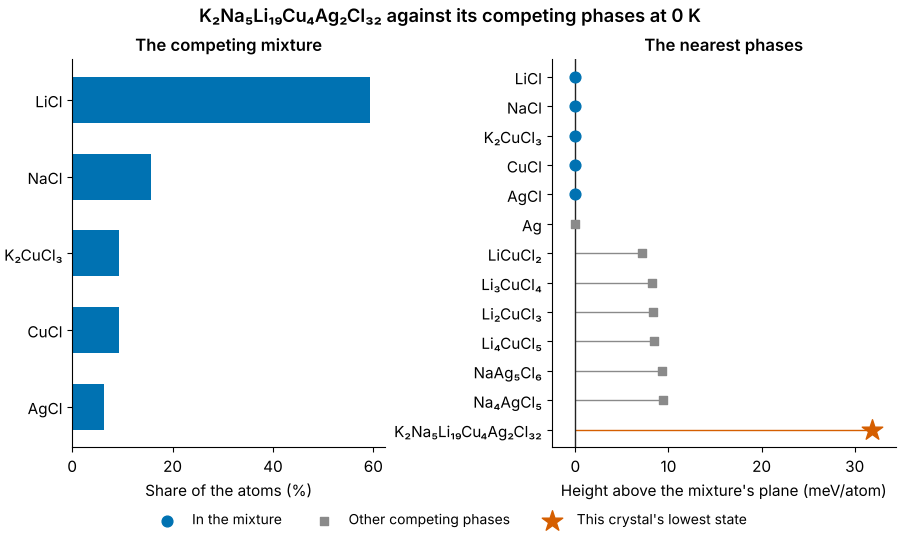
At 0 K the lowest state of K2Na5Li19Cu4Ag2Cl32 lies 31.9 meV/atom above the lowest mixture of the competing phases that were tried, which by shares of the atoms is 59% LiCl, 16% NaCl, 9.4% K2CuCl3, 9.4% CuCl and 6.2% AgCl. On the right, the lowest form of each nearby phase is set against a plane through the mixture's energies. With fewer phases than elements that plane isn't unique, so the other phases' heights depend on its choice.

## The polymorphs against temperature

A polymorph is one ordered structure, or one framework with all its orderings, and states of nearly the same structure count as one. Its free energy is its static energy, with the free energy of its own orderings if it has any, plus harmonic vibrations, which for a framework are interpolated between those of up to three orderings. The symmetry copies of a framework's lowest ordering don't count as entropy in it. Polymorphs don't mix: at each temperature the crystal takes the one of lowest free energy. The harmonic estimate flatters floppy frameworks, above all when hot, and knows nothing of melting. Orderings are worked out for only a few frameworks at most, so any other polymorph has no entropy of mixing, and its free energy is an upper bound.

The polymorphs in order of free energy at 300 K, with the space group (at a tolerance of its own, so it can differ from the other tables') and the volume in Å³/atom of the lowest state, and the energy in meV per atom above the products: static, and then the free energy at 100, 300, 600 and 900 K:
F2, P1, 18.72: +34.7; +31.8, +24.7, +8.7, -10.2 (orderings of one framework)
F1, P1, 21.91: +31.9; +33.6, +26.4, +14.6, +1.0 (orderings of one framework)
S334, P1, 21.87: +35.5; +38.0, +36.6, +36.1, +36.0 (its lowest state is S324; vibrations borrowed from the most alike state)
S587, P1, 21.95: +36.7; +39.3, +37.9, +37.4, +37.4
S1309, P1, 21.85: +38.4; +40.5, +38.2, +36.3, +34.8
S1131, P1, 21.87: +38.1; +40.4, +38.2, +36.7, +35.5
S3245, P1, 19.14: +44.0; +42.0, +38.6, +33.2, +27.8
S3978, P1, 19.30: +48.4; +46.2, +41.9, +35.4, +28.9 (soft modes, so its free energy is rough)
S4322, P1, 19.21: +49.2; +47.0, +43.0, +36.9, +30.8 (vibrations borrowed from the most alike state)
S3970, P1, 19.27: +48.4; +46.7, +43.1, +37.7, +32.2
S4365, P1, 19.16: +49.3; +47.1, +43.1, +37.0, +30.9 (vibrations borrowed from the most alike state)
S4370, P1, 19.25: +49.3; +47.2, +43.2, +37.0, +30.9 (vibrations borrowed from the most alike state)
S4550, P1, 19.25: +49.9; +47.7, +43.7, +37.6, +31.5 (vibrations borrowed from the most alike state)
S4628, P1, 19.30: +50.2; +47.7, +43.9, +37.8, +31.8 (vibrations borrowed from the most alike state)
S4613, P1, 19.10: +50.1; +47.9, +44.0, +37.8, +31.7 (vibrations borrowed from the most alike state)
S4845, P1, 19.32: +51.4; +48.9, +45.1, +39.0, +33.0 (vibrations borrowed from the most alike state)
S3932, P1, 22.29: +48.3; +50.3, +47.7, +45.5, +43.7 (vibrations borrowed from the most alike state)
S5110, P1, 19.41: +59.4; +61.5, +59.0, +57.1, +55.6 (vibrations borrowed from the most alike state)

Would K2Na5Li19Cu4Ag2Cl32 split into other compounds? At each temperature in K, its lowest polymorph, that polymorph's free energy in meV per atom above the products', so that it splits where this is positive, and the reaction:
0 (static): S1, +31.9; K2Na5Li19Cu4Ag2Cl32 → 2 AgCl + 19 LiCl + 5 NaCl + K2CuCl3 + 3 CuCl
100: F2, +31.8; K2Na5Li19Cu4Ag2Cl32 → 2 AgCl + 19 LiCl + 5 NaCl + K2CuCl3 + 3 CuCl
200: F2, +28.6; K2Na5Li19Cu4Ag2Cl32 → 2 AgCl + 19 LiCl + 5 NaCl + K2CuCl3 + 3 CuCl
300: F2, +24.7; K2Na5Li19Cu4Ag2Cl32 → 2 AgCl + 19 LiCl + 5 NaCl + K2CuCl3 + 3 CuCl
450: F2, +17.4; K2Na5Li19Cu4Ag2Cl32 → 2 AgCl + 19 LiCl + 5 NaCl + K2CuCl3 + 3 CuCl
600: F2, +8.7; K2Na5Li19Cu4Ag2Cl32 → 2 AgCl + 19 LiCl + 5 NaCl + K2CuCl3 + 3 CuCl
750: F2, -0.7; K2Na5Li19Cu4Ag2Cl32 → 2 AgCl + 19 LiCl + 5 NaCl + K2CuCl3 + 3 CuCl
900: F2, -10.2; K2Na5Li19Cu4Ag2Cl32 → 2 AgCl + 19 LiCl + 5 NaCl + K2CuCl3 + 3 CuCl

In this potential, at 100, 200, 300, 450 and 600 K K2Na5Li19Cu4Ag2Cl32 is unstable, and would split into AgCl, CuCl, K2CuCl3, LiCl and NaCl; at 750 K it is within 5 meV/atom of AgCl, CuCl, K2CuCl3, LiCl and NaCl, which is taken as too close to call; at 900 K it would not split into AgCl, CuCl, K2CuCl3, LiCl and NaCl. The products are the lowest mixture of the competing phases at each temperature, as ordered harmonic solids or ideal gases at 1 bar. There are no liquids, so a temperature at which a gas appears is rough. They form no solid solutions, which flatters a hot crystal. Nothing here says how fast it would split.

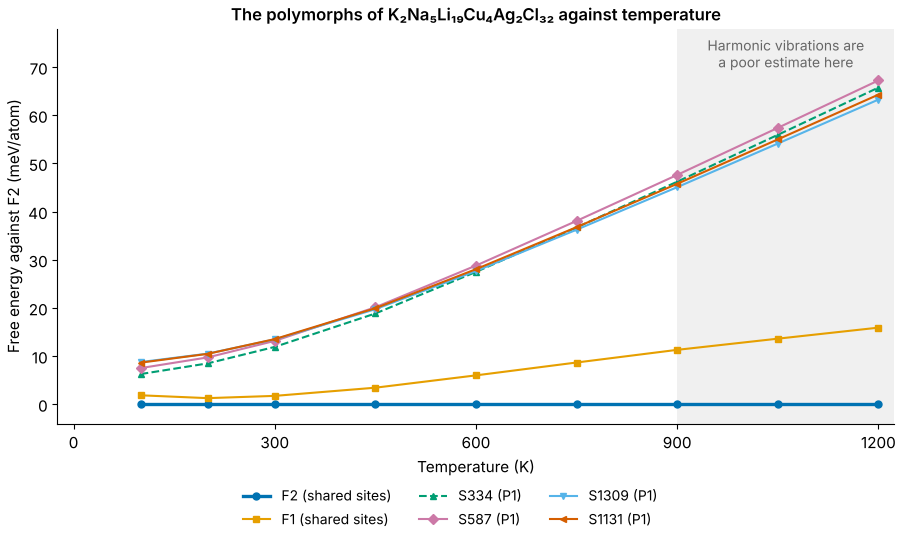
The free energies of the 6 polymorphs that come nearest to the lowest at some temperature up to 900 K, each with harmonic vibrations and any orderings of its own. The lowest is F2 from 100 to 900 K. The next is F1 at 300 K, 1.7 meV/atom higher, and F1 at 900 K, 11.3 meV/atom higher. Dashed lines are rough: S334 has a like state's vibrations.

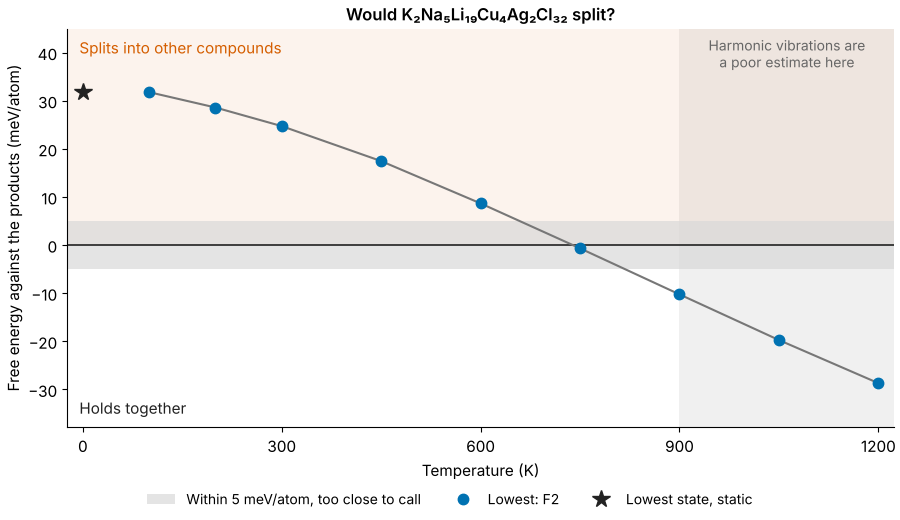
The free energy of the lowest polymorph against the lowest products at each temperature, in the learned potential with harmonic vibrations on both sides. It lies at +24.7 meV/atom at 300 K and -10.2 at 900 K. The products are AgCl, CuCl, K2CuCl3, LiCl and NaCl at 300 K, and the same at 900 K. By 1200 K they are AgCl, CuCl, KCl, LiCl and Na3Li2Cl5. They form no solid solutions, and nothing is allowed to melt.
